# Adsorption of small molecules: Cr2Se2O7, polymorph S1

The nominal charges in Cr2Se2O7 are Cr +3, Se +4 and O -2.

## Set-up

The slabs are cut from polymorph S1, as DFT relaxed it. Its indices are those of the surface energies.

The adsorption energy is E = E_both − E_slab − E_molecule, which is negative where the molecule binds. It bears on how the crystal takes to air, and on its use as a sensor or a catalyst.

The face is (010), on its best cut. It is in a slab of 88 atoms whose surface cell is 10.16 by 8.07 Å at 105.5°, with one molecule in it. The sites are searched in PET-MAD, an open machine-learned potential trained on r²SCAN, with the D3 dispersion correction added. D3 alone treats Cr as Cu. In each try the molecule is turned at random, lowered at a random place until it touches, and relaxed together with 6 of the slab's atoms. Those over 4 Å under the top are held. So are the magnetic atoms and their nearest neighbours, out to 1.15 times each one's shortest distance, where PET-OMat had relaxed them, since PET-MAD has no spin. Any binding to them is therefore unsure, in either direction. Water is also started split, as OH and H. A molecule counts as split if its own bonds have changed. After each try the molecule is taken away and the face relaxed again. If that lies over 0.05 eV under the clean face, the molecule has also set off a change of the face, and E_slab is the changed face's energy. A try doesn't count if it gains over 6 eV, if it only swaps an H with the slab, or if the molecule or a piece of it ends over 4.5 Å from the slab.

## The search

PET-MAD returned −638.9425 eV for the clean slab, and the following for the molecules alone.

| Molecule | Energy (eV) | Bonds (Å) |
| --- | --- | --- |
| H₂O | −15.3019 | O–H 0.96, O–H 0.96 |
| CO₂ | −24.7570 | C–O 1.16, C–O 1.16 |
| CO | −16.0395 | O–C 1.13 |
| NH₃ | −20.7768 | N–H 1.01, N–H 1.01, N–H 1.01 |

### H₂O

The contacts are the shortest distance from each of the molecule's elements to the slab, and name the molecule's atom first. The height is its mean above the face's outermost atom.

| Started | Ended | Energy (eV) | E_slab (eV) | Adsorption energy (eV) | Its bonds (Å) | Closest contacts (Å) | Height (Å) | Face's largest move (Å) | Counts |
| --- | --- | --- | --- | --- | --- | --- | --- | --- | --- |
| split | split | −654.6755 | −638.9425 | −0.431 | O–H 0.98 | H–O 0.97, O–Cr 1.82 | −0.85 | 2.08 | yes |
| whole | whole | −654.6415 | −638.9425 | −0.397 | O–H 0.96, O–H 0.97 | H–O 1.90, O–O 2.83 | 0.93 | 0.08 | yes |
| whole | whole | −654.6415 | −638.9425 | −0.397 | O–H 0.96, O–H 0.97 | H–O 1.89, O–O 2.82 | 0.92 | 0.09 | yes |
| whole | whole | −654.5605 | −638.9425 | −0.316 | O–H 0.96, O–H 0.97 | H–O 1.90, O–O 2.86 | 1.14 | 0.12 | yes |
| whole | whole | −654.5577 | −638.9425 | −0.313 | O–H 0.96, O–H 0.97 | H–O 1.91, O–O 2.87 | 1.18 | 0.12 | yes |
| whole | whole | −654.5576 | −638.9425 | −0.313 | O–H 0.96, O–H 0.97 | H–O 2.01, O–O 2.77 | 1.25 | 0.06 | yes |
| whole | whole | −654.5574 | −638.9425 | −0.313 | O–H 0.96, O–H 0.97 | H–O 2.18, O–O 2.81 | 1.26 | 0.02 | yes |
| whole | whole | −654.5569 | −638.9425 | −0.313 | O–H 0.96, O–H 0.97 | H–O 2.09, O–O 2.81 | 1.20 | 0.02 | yes |
| whole | whole | −654.5564 | −638.9425 | −0.312 | O–H 0.96, O–H 0.97 | H–O 2.20, O–O 2.77 | 1.36 | 0.02 | yes |
| whole | whole | −654.5560 | −638.9425 | −0.312 | O–H 0.96, O–H 0.97 | H–O 2.13, O–O 2.88 | 1.10 | 0.02 | yes |
| whole | whole | −654.5127 | −638.9425 | −0.268 | O–H 0.96, O–H 0.97 | H–O 1.89, O–O 2.83 | 2.01 | 0.04 | yes |
| whole | whole | −654.5117 | −638.9425 | −0.267 | O–H 0.96, O–H 0.97 | H–O 1.87, O–O 2.80 | 2.02 | 0.04 | yes |
| whole | whole | −654.4881 | −638.9425 | −0.244 | O–H 0.96, O–H 0.97 | H–O 2.11, O–O 2.90 | 1.29 | 0.02 | yes |
| split | whole | −654.4833 | −638.9425 | −0.239 | O–H 0.96, O–H 0.97 | H–O 2.00, O–O 2.94 | 1.27 | 0.02 | yes |
| split | split | −654.4054 | −638.9425 | −0.161 | O–H 1.00 | H–O 0.97, O–Se 1.77 | −0.40 | 1.24 | yes |
| split | split | −654.3835 | −638.9425 | −0.139 | O–H 0.97 | H–O 0.97, O–Se 1.82 | 0.63 | 0.82 | yes |
| whole | whole | −654.2755 | −638.9425 | −0.031 | O–H 0.96, O–H 0.96 | H–Se 4.86, O–Se 5.38 | 5.15 | 0.01 | no: it left the face |
| whole | whole | −654.2384 | −638.9425 | 0.006 | O–H 0.96, O–H 0.96 | H–Se 3.30, O–Se 4.04 | 3.29 | 0.02 | yes |
| split | split | −653.8076 | −638.9425 | 0.437 | O–H 1.01 | H–O 0.97, O–Se 1.76 | −0.36 | 0.51 | yes |
| split | split | −654.1562 | −639.3626 | 0.508 | O–H 0.96 | H–O 0.99, O–Se 1.98 | 1.15 | 1.13 | yes |
| split | split | −653.5096 | −638.9425 | 0.735 | O–H 0.98 | H–O 0.97, O–Se 1.79 | −0.73 | 1.02 | yes |
| split | split | −653.4121 | −638.9425 | 0.832 | O–H 1.00 | H–O 1.00, O–Cr 1.77 | −1.88 | 1.52 | yes |
| split | split | −653.3229 | −638.9425 | 0.922 | O–H 0.97 | H–O 0.98, O–Se 1.92 | 0.11 | 0.40 | yes |
| split | split | −653.2368 | −639.3626 | 1.428 | O–H 1.02 | H–O 1.00, O–Se 1.74 | −0.88 | 1.19 | yes |
| split | split | −652.3657 | −638.9425 | 1.879 | O–H 0.97 | H–O 1.00, O–Se 1.84 | −0.27 | 0.62 | yes |
| split | split | −652.1438 | −638.9425 | 2.101 | O–H 0.98 | H–O 0.97, O–O 1.43 | −0.21 | 1.40 | yes |
| split | split | −650.5076 | −638.9425 | 3.737 | O–H 0.97 | H–O 0.97, O–O 1.46 | −0.23 | 0.56 | yes |
| split | split | −650.8400 | −639.3628 | 3.825 | O–H 0.98 | O–O 1.43, H–Se 1.54 | 0.30 | 1.10 | yes |

### CO₂

| Started | Ended | Energy (eV) | E_slab (eV) | Adsorption energy (eV) | Its bonds (Å) | Closest contacts (Å) | Height (Å) | Face's largest move (Å) | Counts |
| --- | --- | --- | --- | --- | --- | --- | --- | --- | --- |
| whole | whole | −664.1528 | −638.9425 | −0.453 | C–O 1.16, C–O 1.16 | C–O 2.98, O–O 3.13 | 1.68 | 0.02 | yes |
| whole | whole | −664.1512 | −638.9425 | −0.452 | C–O 1.16, C–O 1.16 | C–O 2.91, O–O 3.14 | 1.70 | 0.02 | yes |
| whole | whole | −664.1071 | −638.9425 | −0.408 | C–O 1.16, C–O 1.16 | O–Se 3.27, C–O 3.28 | 1.89 | 0.01 | yes |
| whole | whole | −664.0989 | −638.9425 | −0.399 | C–O 1.16, C–O 1.16 | C–O 3.05, O–O 3.18 | 1.70 | 0.02 | yes |
| whole | whole | −664.0938 | −638.9425 | −0.394 | C–O 1.16, C–O 1.16 | O–O 3.18, C–O 3.21 | 1.82 | 0.01 | yes |
| whole | whole | −664.0845 | −638.9425 | −0.385 | C–O 1.16, C–O 1.16 | O–O 3.33, C–O 3.45 | 2.14 | 0.02 | yes |
| whole | whole | −664.0837 | −638.9425 | −0.384 | C–O 1.16, C–O 1.16 | C–O 3.26, O–O 3.43 | 3.09 | 0.01 | yes |
| whole | whole | −664.0387 | −638.9425 | −0.339 | C–O 1.16, C–O 1.16 | C–O 3.16, O–O 3.34 | 2.85 | 0.01 | yes |
| whole | whole | −664.0341 | −638.9425 | −0.335 | C–O 1.16, C–O 1.16 | O–O 3.28, C–O 3.31 | 3.05 | 0.02 | yes |
| whole | whole | −664.0300 | −638.9425 | −0.331 | C–O 1.16, C–O 1.16 | O–Se 5.01, C–Se 5.29 | 4.23 | 0.01 | no: it left the face |
| whole | whole | −664.0300 | −638.9425 | −0.330 | C–O 1.16, C–O 1.16 | O–Se 3.41, C–O 3.85 | 2.30 | 0.02 | yes |
| whole | whole | −664.0163 | −638.9425 | −0.317 | C–O 1.16, C–O 1.16 | C–Se 3.65, O–Se 3.71 | 3.21 | 0.01 | yes |
| whole | whole | −664.0126 | −638.9425 | −0.313 | C–O 1.16, C–O 1.16 | O–O 3.35, C–Se 3.67 | 2.34 | 0.03 | yes |
| whole | whole | −663.9341 | −638.9425 | −0.235 | C–O 1.16, C–O 1.16 | O–Se 3.63, C–Se 4.03 | 3.82 | 0.03 | yes |

### CO

| Started | Ended | Energy (eV) | E_slab (eV) | Adsorption energy (eV) | Its bonds (Å) | Closest contacts (Å) | Height (Å) | Face's largest move (Å) | Counts |
| --- | --- | --- | --- | --- | --- | --- | --- | --- | --- |
| whole | whole | −655.1358 | −638.9425 | −0.154 | O–C 1.12 | C–O 3.17, O–O 3.35 | 1.91 | 0.01 | yes |
| whole | whole | −655.1309 | −638.9425 | −0.149 | O–C 1.13 | C–O 3.29, O–O 3.40 | 1.88 | 0.01 | yes |
| whole | whole | −655.1294 | −638.9425 | −0.147 | O–C 1.12 | C–O 3.15, O–O 3.25 | 1.89 | 0.02 | yes |
| whole | whole | −655.1166 | −638.9425 | −0.135 | O–C 1.13 | C–O 3.21, O–O 3.46 | 1.83 | 0.01 | yes |
| whole | whole | −655.0952 | −638.9425 | −0.113 | O–C 1.13 | C–O 3.46, O–O 3.57 | 2.07 | 0.01 | yes |
| whole | whole | −655.0950 | −638.9425 | −0.113 | O–C 1.13 | O–O 3.44, C–O 3.48 | 2.17 | 0.01 | yes |
| whole | whole | −655.0822 | −638.9425 | −0.100 | O–C 1.13 | C–O 3.55, O–O 3.86 | 3.29 | 0.01 | yes |
| whole | whole | −655.0796 | −638.9425 | −0.098 | O–C 1.13 | C–O 3.68, O–O 3.77 | 3.17 | 0.01 | yes |
| whole | whole | −655.0793 | −638.9425 | −0.097 | O–C 1.13 | C–O 3.84, O–Se 3.85 | 2.41 | 0.01 | yes |
| whole | whole | −655.0729 | −638.9425 | −0.091 | O–C 1.13 | C–Se 3.75, O–Se 3.91 | 2.45 | 0.02 | yes |
| whole | whole | −655.0540 | −638.9425 | −0.072 | O–C 1.13 | C–Se 3.86, O–Se 3.88 | 3.33 | 0.01 | yes |
| whole | whole | −655.0465 | −638.9425 | −0.065 | O–C 1.13 | O–Se 3.93, C–Se 4.59 | 4.03 | 0.01 | yes |
| whole | whole | −655.0413 | −638.9425 | −0.059 | O–C 1.13 | C–Se 3.56, O–O 3.68 | 3.21 | 0.01 | yes |
| whole | whole | −655.0394 | −638.9425 | −0.058 | O–C 1.13 | O–Se 4.17, C–Se 4.38 | 3.57 | 0.02 | yes |

### NH₃

| Started | Ended | Energy (eV) | E_slab (eV) | Adsorption energy (eV) | Its bonds (Å) | Closest contacts (Å) | Height (Å) | Face's largest move (Å) | Counts |
| --- | --- | --- | --- | --- | --- | --- | --- | --- | --- |
| whole | whole | −660.0140 | −638.9425 | −0.295 | N–H 1.01, N–H 1.01, N–H 1.01 | H–O 2.30, N–Se 2.88 | 1.63 | 0.07 | yes |
| whole | whole | −660.0094 | −638.9425 | −0.290 | N–H 1.01, N–H 1.01, N–H 1.02 | H–O 2.16, N–Se 2.90 | 1.71 | 0.08 | yes |
| whole | whole | −659.9936 | −638.9425 | −0.274 | N–H 1.01, N–H 1.01, N–H 1.01 | H–O 2.64, N–Se 2.74 | 1.81 | 0.05 | yes |
| whole | whole | −659.9926 | −638.9425 | −0.273 | N–H 1.01, N–H 1.01, N–H 1.01 | H–O 2.37, N–Se 3.02 | 1.41 | 0.05 | yes |
| whole | whole | −659.9923 | −638.9425 | −0.273 | N–H 1.01, N–H 1.01, N–H 1.01 | H–O 2.56, N–Se 2.78 | 1.80 | 0.05 | yes |
| whole | whole | −659.9921 | −638.9425 | −0.273 | N–H 1.01, N–H 1.01, N–H 1.01 | H–O 2.39, N–Se 3.03 | 1.43 | 0.05 | yes |
| whole | whole | −659.9889 | −638.9425 | −0.270 | N–H 1.01, N–H 1.01, N–H 1.01 | H–O 2.62, N–Se 2.76 | 1.90 | 0.04 | yes |
| whole | whole | −659.9887 | −638.9425 | −0.269 | N–H 1.01, N–H 1.01, N–H 1.01 | H–O 2.40, N–Se 3.04 | 1.44 | 0.06 | yes |
| whole | whole | −659.9760 | −638.9425 | −0.257 | N–H 1.01, N–H 1.01, N–H 1.02 | H–O 2.09, N–O 3.05 | 1.69 | 0.07 | yes |
| whole | whole | −659.9520 | −638.9425 | −0.233 | N–H 1.01, N–H 1.01, N–H 1.01 | H–O 2.39, N–Se 3.23 | 1.55 | 0.03 | yes |
| whole | whole | −659.9353 | −638.9425 | −0.216 | N–H 1.01, N–H 1.01, N–H 1.01 | H–O 2.52, N–O 2.99 | 1.76 | 0.04 | yes |
| whole | whole | −659.9166 | −638.9425 | −0.197 | N–H 1.01, N–H 1.01, N–H 1.01 | H–O 2.68, N–Se 3.28 | 1.86 | 0.02 | yes |
| whole | whole | −659.9119 | −638.9425 | −0.193 | N–H 1.01, N–H 1.01, N–H 1.01 | N–Se 3.14, H–O 3.28 | 2.11 | 0.01 | yes |
| whole | whole | −659.7305 | −638.9425 | −0.011 | N–H 1.01, N–H 1.01, N–H 1.01 | H–O 3.27, N–Se 4.06 | 3.64 | 0.01 | yes |

For the most strongly bound try, CO₂, E = −664.1528 − (−638.9425) − (−24.7570) = −0.453 eV. The whole search took 9 minutes on a machine with 60 CPU cores.

## Result

| Molecule | PET-MAD (eV) | Closest contacts (Å) |
| --- | --- | --- |
| CO₂ | −0.45 | C–O 2.98, O–O 3.13 |
| H₂O, split | −0.43 | H–O 0.97, O–Cr 1.82 |
| H₂O | −0.40 | H–O 1.90, O–O 2.83 |
| NH₃ | −0.29 | H–O 2.30, N–Se 2.88 |
| CO | −0.15 | C–O 3.17, O–O 3.35 |

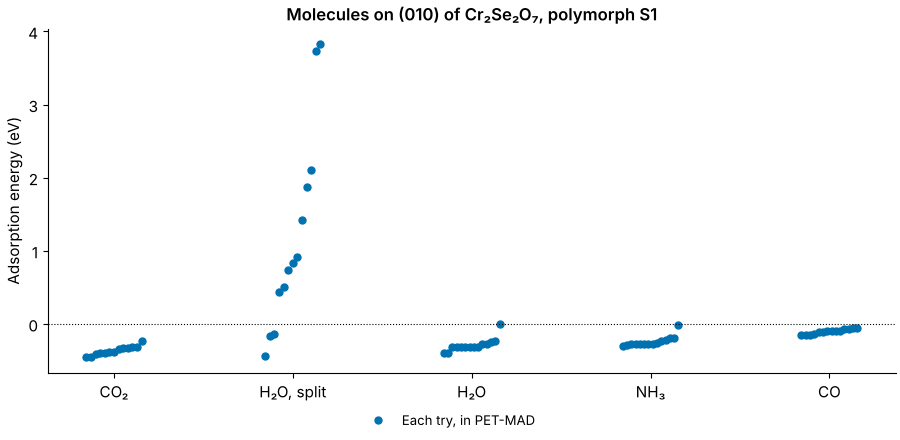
The adsorption energy at the end of each try that counts. Below zero the molecule is bound.

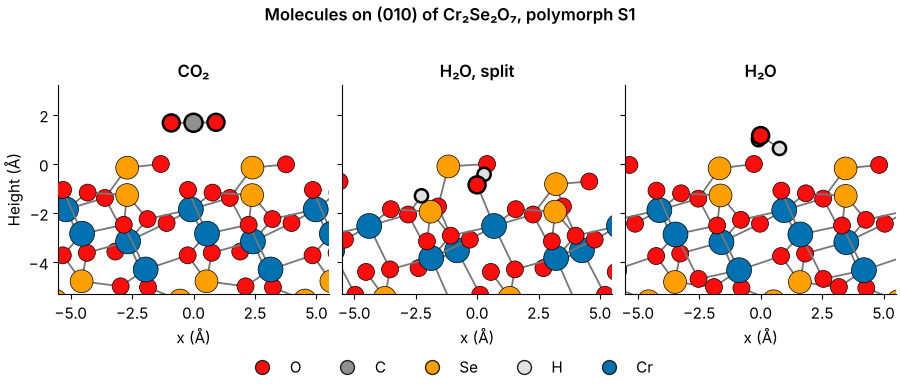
The geometries of the most strongly bound molecules in PET-MAD, seen along y, with a slice of the slab 7.2 Å deep. The molecule's atoms have heavy outlines and are drawn in front, and heights are from the face's outermost atom, which can lie outside the slice.

## Limits

These are static energies at 0 K for one molecule in each cell, with no zero-point energy or entropy. No barrier to splitting was calculated, and a search from random starts can miss the lowest site. Molecules with a spin, such as O₂, were left out, as PET-MAD has none. CO₂ was only started straight, and its lowest try stayed nearly so. Bent and bonded to the face, it might bind far more strongly. A try of CO₂ that ended 5.0 Å from the slab still has −0.33 eV, so PET-MAD probably overbinds this molecule by about that much. Under H₂O, split, an atom of the face moves 2.1 Å. No try has a value in DFT, so these have no error bar.
